# Thermoelectric transport: Y2Si3Se3F30, polymorph F2

The bands are VASP's, in r²SCAN, with a Hubbard U where the polymorph has one.

The nominal charges in Y2Si3Se3F30 are Y +3, Si +4, Se +4 and F -1.

## Thermoelectric transport in Y2Si3Se3F30 (F2)

The values are those of state F2-1, which stands for the polymorph. The bands, and any rates of scattering, are those of the calculation of the carriers.

### From the bands alone

The Seebeck coefficient S is the mean entropy that a carrier takes with it, over its charge. It depends on how the time between collisions changes with energy, and not on its size, so with few carriers, all of one kind, the bands nearly settle it. Rigid bands are filled to each doping. Two simple models show how much it hangs on the scattering: one time for all carriers, and a rate in proportion to the density of states, as sound waves give. σ/τ is the conductivity for each second of that one time. A mean S is tr(σS)/tr σ, in which each direction counts by its conductivity, so off-diagonal terms can put it outside the three entries shown. The second model's rate can turn the sign of S, which is that model's doing and no prediction. Where heat excites about as many carriers as the doping gives, electrons and holes cancel in S, which then hangs on the gap and on the ratio of their times.

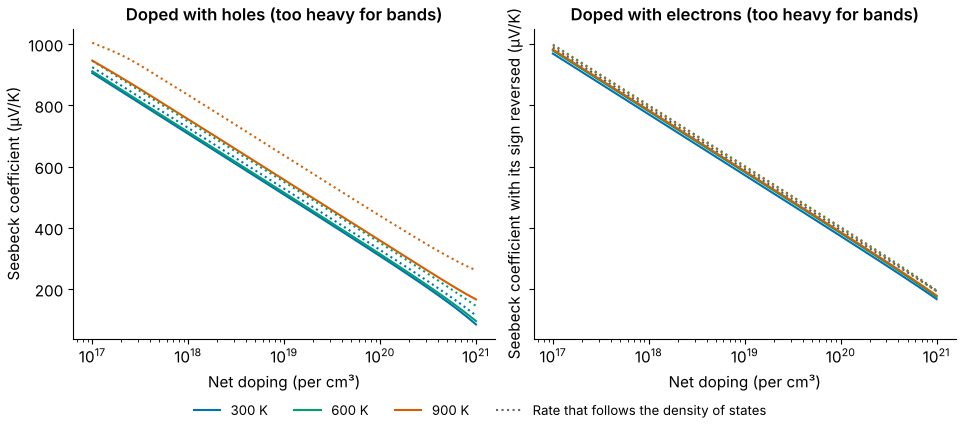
The Seebeck coefficient of Y2Si3Se3F30 (F2) from its bands alone, for grains side by side. Solid lines give every carrier the same time between collisions, and dotted ones a rate of scattering in proportion to the density of states. Where the carriers are too heavy for bands, the values are only formal.

With holes, which are too heavy for band transport, so that these are formal values, BoltzTraP2's sums give the following, with S in μV/K:

| T (K) | Net doping per cm³ | Fermi level into the band (eV) | S xx | S yy | S zz | Mean S | Mean S in the second model | σ/τ (S/(m s)) |
| --- | --- | --- | --- | --- | --- | --- | --- | --- |
| 300 | 10¹⁷ | −0.263 | +907 | +906 | +899 | +905 | +924 | 7.77×10¹² |
| 300 | 3×10¹⁷ | −0.234 | +812 | +811 | +804 | +810 | +830 | 2.33×10¹³ |
| 300 | 10¹⁸ | −0.203 | +708 | +707 | +701 | +707 | +726 | 7.76×10¹³ |
| 300 | 3×10¹⁸ | −0.175 | +614 | +613 | +606 | +612 | +631 | 2.33×10¹⁴ |
| 300 | 10¹⁹ | −0.143 | +510 | +509 | +502 | +508 | +527 | 7.74×10¹⁴ |
| 300 | 3×10¹⁹ | −0.115 | +414 | +414 | +407 | +413 | +432 | 2.31×10¹⁵ |
| 300 | 10²⁰ | −0.083 | +309 | +308 | +301 | +308 | +328 | 7.55×10¹⁵ |
| 300 | 3×10²⁰ | −0.053 | +209 | +209 | +202 | +208 | +230 | 2.13×10¹⁶ |
| 300 | 10²¹ | −0.016 | +86 | +85 | +79 | +84 | +114 | 5.60×10¹⁶ |
| 600 | 10¹⁷ | −0.535 | +913 | +912 | +904 | +911 | +945 | 3.90×10¹² |
| 600 | 3×10¹⁷ | −0.478 | +819 | +817 | +809 | +816 | +851 | 1.17×10¹³ |
| 600 | 10¹⁸ | −0.415 | +715 | +713 | +706 | +713 | +747 | 3.89×10¹³ |
| 600 | 3×10¹⁸ | −0.359 | +621 | +619 | +611 | +618 | +652 | 1.17×10¹⁴ |
| 600 | 10¹⁹ | −0.296 | +517 | +515 | +508 | +514 | +549 | 3.89×10¹⁴ |
| 600 | 3×10¹⁹ | −0.239 | +422 | +420 | +413 | +419 | +455 | 1.16×10¹⁵ |
| 600 | 10²⁰ | −0.176 | +317 | +315 | +307 | +314 | +351 | 3.79×10¹⁵ |
| 600 | 3×10²⁰ | −0.116 | +219 | +216 | +208 | +215 | +254 | 1.07×10¹⁶ |
| 600 | 10²¹ | −0.042 | +100 | +96 | +86 | +95 | +145 | 2.86×10¹⁶ |
| 900 | 10¹⁷ | −0.807 | +961 | +945 | +926 | +946 | +1004 | 2.79×10¹² |
| 900 | 3×10¹⁷ | −0.722 | +881 | +850 | +836 | +857 | +934 | 8.44×10¹² |
| 900 | 10¹⁸ | −0.629 | +780 | +747 | +732 | +754 | +833 | 2.82×10¹³ |
| 900 | 3×10¹⁸ | −0.544 | +686 | +652 | +638 | +660 | +739 | 8.45×10¹³ |
| 900 | 10¹⁹ | −0.450 | +583 | +549 | +534 | +557 | +636 | 2.81×10¹⁴ |
| 900 | 3×10¹⁹ | −0.364 | +488 | +454 | +439 | +462 | +542 | 8.40×10¹⁴ |
| 900 | 10²⁰ | −0.270 | +385 | +350 | +335 | +358 | +439 | 2.76×10¹⁵ |
| 900 | 3×10²⁰ | −0.180 | +293 | +255 | +238 | +264 | +348 | 7.91×10¹⁵ |
| 900 | 10²¹ | −0.069 | +205 | +152 | +132 | +166 | +261 | 2.23×10¹⁶ |

With four different tenths of the k-points left out of the fit, the mean S at 300 K and 10¹⁹ holes per cm³ is +508.0, +508.1, +508.0 and +508.1.

With electrons, which are too heavy for band transport, so that these are formal values, BoltzTraP2's sums give the following, with S in μV/K:

| T (K) | Net doping per cm³ | Fermi level into the band (eV) | S xx | S yy | S zz | Mean S | Mean S in the second model | σ/τ (S/(m s)) |
| --- | --- | --- | --- | --- | --- | --- | --- | --- |
| 300 | 10¹⁷ | −0.251 | −971 | −965 | −902 | −969 | −988 | 1.01×10¹⁴ |
| 300 | 3×10¹⁷ | −0.223 | −877 | −870 | −807 | −874 | −894 | 3.03×10¹⁴ |
| 300 | 10¹⁸ | −0.192 | −773 | −766 | −704 | −770 | −790 | 1.01×10¹⁵ |
| 300 | 3×10¹⁸ | −0.163 | −678 | −672 | −609 | −676 | −695 | 3.03×10¹⁵ |
| 300 | 10¹⁹ | −0.132 | −574 | −568 | −505 | −572 | −592 | 1.01×10¹⁶ |
| 300 | 3×10¹⁹ | −0.103 | −480 | −473 | −410 | −477 | −497 | 3.03×10¹⁶ |
| 300 | 10²⁰ | −0.072 | −375 | −368 | −306 | −373 | −393 | 1.00×10¹⁷ |
| 300 | 3×10²⁰ | −0.042 | −279 | −271 | −210 | −277 | −298 | 2.97×10¹⁷ |
| 300 | 10²¹ | −0.004 | −169 | −155 | −100 | −167 | −193 | 9.42×10¹⁷ |
| 600 | 10¹⁷ | −0.532 | −980 | −965 | −937 | −978 | −998 | 7.04×10¹³ |
| 600 | 3×10¹⁷ | −0.475 | −885 | −870 | −842 | −884 | −903 | 2.11×10¹⁴ |
| 600 | 10¹⁸ | −0.413 | −781 | −767 | −738 | −780 | −800 | 7.04×10¹⁴ |
| 600 | 3×10¹⁸ | −0.356 | −687 | −672 | −643 | −685 | −705 | 2.11×10¹⁵ |
| 600 | 10¹⁹ | −0.294 | −583 | −568 | −540 | −581 | −601 | 7.03×10¹⁵ |
| 600 | 3×10¹⁹ | −0.237 | −488 | −473 | −445 | −487 | −506 | 2.11×10¹⁶ |
| 600 | 10²⁰ | −0.174 | −383 | −369 | −340 | −382 | −402 | 6.98×10¹⁶ |
| 600 | 3×10²⁰ | −0.115 | −287 | −271 | −244 | −286 | −306 | 2.06×10¹⁷ |
| 600 | 10²¹ | −0.045 | −176 | −159 | −134 | −175 | −195 | 6.41×10¹⁷ |
| 900 | 10¹⁷ | −0.819 | −983 | −971 | −955 | −982 | −996 | 5.22×10¹³ |
| 900 | 3×10¹⁷ | −0.734 | −888 | −877 | −861 | −887 | −901 | 1.57×10¹⁴ |
| 900 | 10¹⁸ | −0.641 | −784 | −773 | −757 | −783 | −797 | 5.22×10¹⁴ |
| 900 | 3×10¹⁸ | −0.555 | −689 | −678 | −662 | −689 | −703 | 1.57×10¹⁵ |
| 900 | 10¹⁹ | −0.462 | −586 | −574 | −558 | −585 | −599 | 5.22×10¹⁵ |
| 900 | 3×10¹⁹ | −0.376 | −491 | −479 | −464 | −490 | −504 | 1.56×10¹⁶ |
| 900 | 10²⁰ | −0.282 | −386 | −375 | −359 | −386 | −400 | 5.17×10¹⁶ |
| 900 | 3×10²⁰ | −0.194 | −290 | −278 | −263 | −289 | −303 | 1.52×10¹⁷ |
| 900 | 10²¹ | −0.092 | −179 | −167 | −154 | −178 | −192 | 4.71×10¹⁷ |

With four different tenths of the k-points left out of the fit, the mean S at 300 K and 10¹⁹ electrons per cm³ is −571.8, −571.7, −571.9 and −571.8.

### Limits

The error bar on a Seebeck coefficient from the bands alone is its largest change when a tenth of the k-points is left out of the fit. That covers the sampling alone, and not the functional or the model. Spin–orbit coupling is left out of F2-1, though heavy elements make up much of a band edge in the run that relaxed the cell, so that side's mass is uncertain. No power factor is given for holes. The holes' conductivity mass is over 3 electron masses, so they would go only about an atomic spacing between collisions, and band transport doesn't describe them. No power factor is given for electrons. The electrons' conductivity mass is over 3 electron masses, so they would go only about an atomic spacing between collisions, and band transport doesn't describe them. The holes are so heavy that they may hop, and the Seebeck coefficient of a band then doesn't apply. The electrons are so heavy that they may hop, and the Seebeck coefficient of a band then doesn't apply. The bands are taken as rigid, and as they are at 0 K. Whether the crystal can be doped so far, or survives these temperatures, isn't decided here.
